# Band edges against the vacuum: Sn4B6Pb5O18, polymorph F2

The nominal charges in Sn4B6Pb5O18 are Sn +2, B +3, Pb +2 and O -2.

## Set-up

The slabs are cut from F2-6, the ordering of polymorph F2 that stands for the most weight at 300 K, 44%. The slabs are those of the surface energies, with the same indices.

A crystal's levels have no zero of their own, so a slab ties them to the vacuum. A thin slab's own levels are moved by its faces and by confinement, so the crystal's edges are carried into it instead, by the potential at the cores of the atoms in its middle. The ionisation energy runs from the valence top to the vacuum, and the electron affinity from the conduction bottom. Both depend on the face, through its dipole.

## The crystal

In r²SCAN+rVV10 on a 5×3×2 mesh, VASP printed the potential at each atom's core, and the levels at the k-points of the two edges:

```
 average (electrostatic) potential at core
       1 -31.2908       2 -31.1437       3 -31.3738       4 -31.0949       5 -31.3440
       6 -31.2875       7-121.3962       8-121.4413       9-121.5615      10-121.5363
      11-121.4734      12-121.4394      13-121.4254      14-121.3045      15-121.4559
      16-121.4893      17-121.3185      18-121.2249      19-121.4752      20-121.3708
      21-121.3981      22-121.4798      23-121.2544      24-121.2358      25 -82.9545
      26 -83.0279      27 -82.9912      28 -82.9698      29 -58.1028      30 -58.3177
      31 -58.0822      32 -58.3160      33 -57.9590

 k-point     4 :       0.0000    0.3333    0.0000
  band No.  band energies     occupation 
    129       1.5665      2.00000
    130       1.6569      2.00000
    131       2.3251      2.00000
    132       5.3652      0.00000
    133       5.5404      0.00000
    134       5.8491      0.00000

 k-point    15 :      -0.4000    0.3333    0.5000
  band No.  band energies     occupation 
    129       1.3656      2.00000
    130       1.4418      2.00000
    131       1.6338      2.00000
    132       4.4779      0.00000
    133       5.2102      0.00000
    134       5.5048      0.00000
```

The highest filled level is 2.325 eV and the lowest empty one 4.478, on the crystal's own zero. The band structure of this state, which has more k-points and is given with its DFT results, found its top 0.000 eV above the mesh's, so at 2.325 eV, and a gap of 2.153.

## The (010) face

The slab has 66 atoms in 2 repeats of the crystal, and as cut is 13.7 Å thick. No thicker one was run in DFT.

This is VASP's electrostatic energy of an electron, averaged over planes, on the slab's own zero. Each pair is a height above the slab's middle in Å and the energy in eV.

```
−13.55 5.074; −13.05 5.074; −12.55 5.075; −12.05 5.075; −11.55 5.075; −11.05 5.075; −10.55 5.073; −10.05 5.068; −9.55 5.051; −9.05 4.988; −8.55 4.754; −8.05 3.938; −7.55 1.334; −7.05 −2.701; −6.55 −3.275; −6.05 −4.789; −5.55 −9.972; −5.05 −1.101; −4.55 −0.107; −4.05 −1.179; −3.55 −0.223; −3.05 −0.101; −2.55 −8.063; −2.05 −6.337; −1.55 −1.987; −1.05 −2.391; −0.55 −0.469; −0.05 1.601; 0.45 0.149; 0.95 −3.658; 1.45 −4.521; 1.95 −7.023; 2.45 −10.426; 2.95 −2.146; 3.45 −1.467; 3.95 −2.373; 4.45 −1.277; 4.95 −1.592; 5.45 −9.646; 5.95 −7.444; 6.45 −3.370; 6.95 −3.259; 7.45 −0.769; 7.95 1.822; 8.45 2.708; 8.95 2.947; 9.45 3.008; 9.95 3.021; 10.45 3.022; 10.95 3.020; 11.45 3.018; 11.95 3.017; 12.45 3.016; 12.95 3.015; 13.45 3.015
```

The vacuum level, read 1.5 Å from the cell's edge, is 5.075 eV below the slab and 3.016 above it. It changes by 0.001 eV over the next 0.7 Å inward.

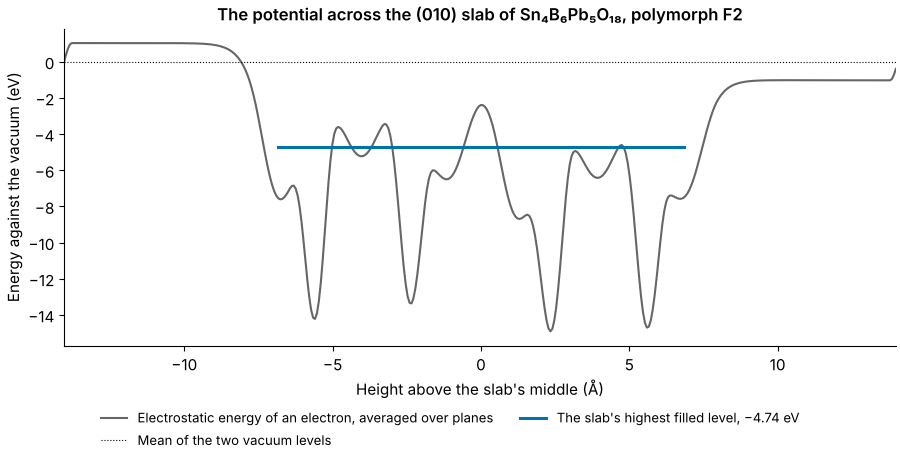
The potential across the (010) slab in r²SCAN+rVV10, with the slab's own highest filled level. The step at the cell's edge is the dipole correction.

VASP printed the potential at each atom's core, and the levels at the k-points of the slab's highest filled one and its lowest empty one:

```
 average (electrostatic) potential at core
       1 -33.7566       2 -33.7422       3 -33.7605       4 -33.6086       5 -33.8217
       6 -33.6768       7 -34.9279       8 -34.8744       9 -34.9772      10 -34.8224
      11 -34.9672      12 -34.7987      13-123.7729      14-123.8177      15-123.8604
      16-123.9328      17-123.8569      18-123.9258      19-123.8788      20-123.9704
      21-123.9208      22-123.7916      23-123.8650      24-123.7474      25-123.9969
      26-123.9929      27-123.8576      28-123.8210      29-124.0293      30-123.7651
      31-124.9534      32-124.9967      33-125.0837      34-125.0562      35-125.0374
      36-125.1790      37-125.0109      38-125.0638      39-125.1591      40-125.0180
      41-125.1276      42-124.9677      43-125.0755      44-125.0765      45-124.9882
      46-124.9819      47-125.1206      48-124.9160      49 -85.3247      50 -85.3941
      51 -85.3421      52 -85.7543      53 -86.3166      54 -86.3179      55 -86.3863
      56 -86.5938      57 -60.6277      58 -60.5547      59 -60.4440      60 -61.0830
      61 -61.0646      62 -61.7021      63 -61.7879      64 -61.6614      65 -62.1147
      66 -62.0688

 k-point     1 :       0.0000    0.0000    0.0000
  band No.  band energies     occupation 
    260      -1.0179      2.00000
    261      -0.9574      2.00000
    262      -0.6948      2.00000
    263       1.8074      0.00000
    264       1.9221      0.00000
    265       2.3088      0.00000

 k-point     5 :       0.2500    0.5000    0.0000
  band No.  band energies     occupation 
    260      -1.0214      2.00000
    261      -0.9218      2.00000
    262      -0.8818      2.00000
    263       1.4541      0.00000
    264       1.8147      0.00000
    265       2.0299      0.00000
```

The potential at each atom's core, in eV, is compared with that at the same site of the crystal. The atoms marked as inner give the shift between the two zeros, and the others show how far the face's influence reaches.

| Atom | Height (Å) | In the slab | In the crystal | Shift | Inner |
| --- | --- | --- | --- | --- | --- |
| Sn 49 | −6.87 | −85.325 | −82.991 | −2.334 |  |
| Sn 51 | −6.76 | −85.342 | −83.028 | −2.314 |  |
| Sn 50 | −6.75 | −85.394 | −82.970 | −2.424 |  |
| O 13 | −5.82 | −123.773 | −121.396 | −2.377 |  |
| O 14 | −5.76 | −123.818 | −121.425 | −2.392 |  |
| B 1 | −5.65 | −33.757 | −31.344 | −2.413 |  |
| O 15 | −5.65 | −123.860 | −121.489 | −2.371 |  |
| B 2 | −5.64 | −33.742 | −31.291 | −2.451 |  |
| O 17 | −5.61 | −123.857 | −121.456 | −2.401 |  |
| O 16 | −5.61 | −123.933 | −121.475 | −2.458 |  |
| B 3 | −5.57 | −33.761 | −31.374 | −2.387 |  |
| O 19 | −5.52 | −123.879 | −121.398 | −2.481 |  |
| O 18 | −5.52 | −123.926 | −121.561 | −2.364 |  |
| O 20 | −5.49 | −123.970 | −121.480 | −2.491 |  |
| O 21 | −5.38 | −123.921 | −121.536 | −2.385 |  |
| Pb 57 | −4.05 | −60.628 | −58.082 | −2.545 |  |
| Pb 58 | −4.03 | −60.555 | −58.103 | −2.452 |  |
| Pb 59 | −4.01 | −60.444 | −57.959 | −2.485 |  |
| O 22 | −2.69 | −123.792 | −121.305 | −2.487 | yes |
| O 23 | −2.64 | −123.865 | −121.371 | −2.494 | yes |
| O 24 | −2.47 | −123.747 | −121.236 | −2.512 | yes |
| B 4 | −2.47 | −33.609 | −31.095 | −2.514 | yes |
| O 25 | −2.45 | −123.997 | −121.439 | −2.557 | yes |
| B 5 | −2.41 | −33.822 | −31.288 | −2.534 | yes |
| O 26 | −2.37 | −123.993 | −121.441 | −2.552 | yes |
| O 27 | −2.34 | −123.858 | −121.319 | −2.539 | yes |
| B 6 | −2.29 | −33.677 | −31.144 | −2.533 | yes |
| O 28 | −2.26 | −123.821 | −121.254 | −2.567 | yes |
| O 29 | −2.22 | −124.029 | −121.473 | −2.556 | yes |
| O 30 | −2.17 | −123.765 | −121.225 | −2.540 | yes |
| Sn 52 | −1.15 | −85.754 | −82.954 | −2.800 | yes |
| Pb 60 | −1.15 | −61.083 | −58.316 | −2.767 | yes |
| Pb 61 | −1.12 | −61.065 | −58.318 | −2.747 | yes |
| Sn 53 | 1.12 | −86.317 | −82.991 | −3.325 | yes |
| Sn 54 | 1.26 | −86.318 | −82.970 | −3.348 | yes |
| Sn 55 | 1.26 | −86.386 | −83.028 | −3.358 | yes |
| O 31 | 2.05 | −124.953 | −121.396 | −3.557 | yes |
| O 32 | 2.17 | −124.997 | −121.425 | −3.571 | yes |
| O 33 | 2.26 | −125.084 | −121.489 | −3.594 | yes |
| B 7 | 2.31 | −34.928 | −31.344 | −3.584 | yes |
| B 8 | 2.32 | −34.874 | −31.291 | −3.584 | yes |
| O 34 | 2.36 | −125.056 | −121.475 | −3.581 | yes |
| O 35 | 2.39 | −125.037 | −121.456 | −3.582 | yes |
| B 9 | 2.40 | −34.977 | −31.374 | −3.603 | yes |
| O 36 | 2.44 | −125.179 | −121.561 | −3.618 | yes |
| O 37 | 2.45 | −125.011 | −121.398 | −3.613 | yes |
| O 38 | 2.53 | −125.064 | −121.480 | −3.584 | yes |
| O 39 | 2.62 | −125.159 | −121.536 | −3.623 | yes |
| Pb 62 | 3.92 | −61.702 | −58.082 | −3.620 |  |
| Pb 63 | 3.93 | −61.788 | −58.103 | −3.685 |  |
| Pb 64 | 3.94 | −61.661 | −57.959 | −3.702 |  |
| O 40 | 5.28 | −125.018 | −121.305 | −3.713 |  |
| O 41 | 5.32 | −125.128 | −121.371 | −3.757 |  |
| O 43 | 5.47 | −125.076 | −121.439 | −3.636 |  |
| B 10 | 5.52 | −34.822 | −31.095 | −3.728 |  |
| B 11 | 5.53 | −34.967 | −31.288 | −3.680 |  |
| O 42 | 5.56 | −124.968 | −121.236 | −3.732 |  |
| O 45 | 5.63 | −124.988 | −121.319 | −3.670 |  |
| O 44 | 5.63 | −125.076 | −121.441 | −3.635 |  |
| B 12 | 5.69 | −34.799 | −31.144 | −3.655 |  |
| O 46 | 5.72 | −124.982 | −121.254 | −3.727 |  |
| O 47 | 5.73 | −125.121 | −121.473 | −3.647 |  |
| O 48 | 5.80 | −124.916 | −121.225 | −3.691 |  |
| Pb 65 | 6.77 | −62.115 | −58.316 | −3.799 |  |
| Sn 56 | 6.77 | −86.594 | −82.954 | −3.639 |  |
| Pb 66 | 6.78 | −62.069 | −58.318 | −3.751 |  |

The 30 inner atoms' mean shift is −3.061 eV, with a scatter of 0.024 about a slope that, if it went on, would drop 1.53 eV from the middle to a side.

No band edges are taken from this face, since its two sides differ, and its middle holds a field of about 0.2 V/Å, in a slab 14 Å thick. Its own highest filled level lies 5.77 and 3.71 eV under the vacuum below and above.

## The (001) face

The slab has 66 atoms in 1 repeat of the crystal, and as cut is 12.9 Å thick. No thicker one was run in DFT.

This is VASP's electrostatic energy of an electron, averaged over planes, on the slab's own zero. Each pair is a height above the slab's middle in Å and the energy in eV.

```
−13.15 3.007; −12.65 3.008; −12.15 3.008; −11.65 3.009; −11.15 3.010; −10.65 3.011; −10.15 3.013; −9.65 3.014; −9.15 3.015; −8.65 3.012; −8.15 2.993; −7.65 2.906; −7.15 2.526; −6.65 1.569; −6.15 −0.480; −5.65 −1.409; −5.15 −3.408; −4.65 −5.240; −4.15 −4.555; −3.65 −5.169; −3.15 −3.552; −2.65 −4.896; −2.15 −3.414; −1.65 −5.046; −1.15 −2.953; −0.65 −3.751; −0.15 −4.169; 0.35 −3.906; 0.85 −3.877; 1.35 −4.047; 1.85 −3.986; 2.35 −2.752; 2.85 −2.990; 3.35 −3.430; 3.85 −4.075; 4.35 −2.337; 4.85 −4.104; 5.35 −2.549; 5.85 −3.764; 6.35 −0.381; 6.85 1.854; 7.35 2.972; 7.85 3.482; 8.35 3.606; 8.85 3.636; 9.35 3.643; 9.85 3.645; 10.35 3.645; 10.85 3.645; 11.35 3.645; 11.85 3.644; 12.35 3.644; 12.85 3.643; 13.35 3.643
```

The vacuum level, read 1.5 Å from the cell's edge, is 3.008 eV below the slab and 3.644 above it. It changes by 0.001 eV over the next 0.7 Å inward.

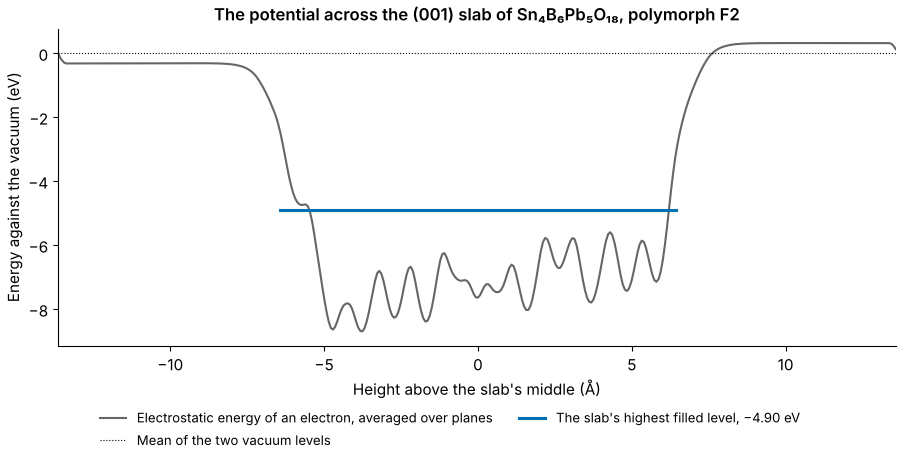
The potential across the (001) slab in r²SCAN+rVV10, with the slab's own highest filled level. The step at the cell's edge is the dipole correction.

VASP printed the potential at each atom's core, and the levels at the k-points of the slab's highest filled one and its lowest empty one:

```
 average (electrostatic) potential at core
       1 -34.7660       2 -35.0461       3 -34.6868       4 -35.3631       5 -35.2220
       6 -35.1668       7 -35.0947       8 -35.0312       9 -34.9828      10 -34.7627
      11 -34.6802      12 -34.8880      13-124.6640      14-124.6270      15-124.5756
      16-125.6429      17-124.8105      18-125.6357      19-124.8945      20-125.4079
      21-125.3451      22-125.2728      23-124.9935      24-125.4089      25-125.5257
      26-125.5170      27-125.2053      28-125.3194      29-125.2264      30-125.2456
      31-125.2212      32-125.1991      33-125.2761      34-125.1986      35-125.2846
      36-124.9828      37-125.2523      38-124.7521      39-124.8880      40-125.0777
      41-125.0809      42-124.9833      43-125.4192      44-125.2400      45-124.7712
      46-125.3707      47-124.2886      48-124.6991      49 -87.0456      50 -87.0019
      51 -86.7376      52 -86.7691      53 -86.6042      54 -86.6375      55 -86.9529
      56 -86.6804      57 -62.5639      58 -62.6602      59 -62.4696      60 -61.9215
      61 -62.1749      62 -61.9602      63 -61.7916      64 -62.0647      65 -62.4739
      66 -61.8813

 k-point     2 :       0.3333    0.0000    0.0000
  band No.  band energies     occupation 
    260      -2.2573      2.00000
    261      -2.0817      2.00000
    262      -1.5691      2.00000
    263       0.5448      0.00000
    264       0.7921      0.00000
    265       1.2539      0.00000
```

The potential at each atom's core, in eV, is compared with that at the same site of the crystal. The atoms marked as inner give the shift between the two zeros, and the others show how far the face's influence reaches.

| Atom | Height (Å) | In the slab | In the crystal | Shift | Inner |
| --- | --- | --- | --- | --- | --- |
| Pb 57 | −6.15 | −62.564 | −57.959 | −4.605 |  |
| O 13 | −5.97 | −124.664 | −121.396 | −3.268 |  |
| Pb 58 | −5.27 | −62.660 | −58.318 | −4.343 |  |
| Pb 59 | −5.27 | −62.470 | −58.318 | −4.152 |  |
| O 15 | −4.99 | −124.576 | −121.225 | −3.351 |  |
| O 16 | −4.97 | −125.643 | −121.225 | −4.418 |  |
| B 1 | −4.79 | −34.766 | −31.291 | −3.475 |  |
| O 17 | −4.68 | −124.811 | −121.398 | −3.412 |  |
| O 14 | −4.58 | −124.627 | −121.396 | −3.231 |  |
| O 18 | −4.45 | −125.636 | −121.398 | −4.238 |  |
| B 2 | −4.32 | −35.046 | −31.291 | −3.755 |  |
| O 20 | −4.01 | −125.408 | −121.319 | −4.089 |  |
| B 3 | −3.88 | −34.687 | −31.144 | −3.543 |  |
| B 4 | −3.87 | −35.363 | −31.144 | −4.219 |  |
| O 19 | −3.85 | −124.894 | −121.319 | −3.576 |  |
| O 22 | −3.83 | −125.273 | −121.480 | −3.793 |  |
| O 21 | −3.59 | −125.345 | −121.480 | −3.865 |  |
| Sn 50 | −3.26 | −87.002 | −82.970 | −4.032 |  |
| Sn 49 | −2.97 | −87.046 | −82.970 | −4.076 |  |
| O 23 | −2.68 | −124.993 | −121.441 | −3.552 |  |
| O 24 | −2.67 | −125.409 | −121.441 | −3.968 |  |
| Pb 60 | −2.19 | −61.922 | −58.082 | −3.839 | yes |
| Pb 61 | −2.19 | −62.175 | −58.082 | −4.093 | yes |
| O 25 | −1.72 | −125.526 | −121.475 | −4.050 | yes |
| O 26 | −1.72 | −125.517 | −121.475 | −4.042 | yes |
| Sn 51 | −1.31 | −86.738 | −82.954 | −3.783 | yes |
| Sn 52 | −1.31 | −86.769 | −82.954 | −3.815 | yes |
| O 27 | −0.64 | −125.205 | −121.439 | −3.766 | yes |
| O 28 | −0.64 | −125.319 | −121.439 | −3.880 | yes |
| B 5 | −0.44 | −35.222 | −31.344 | −3.878 | yes |
| B 6 | −0.44 | −35.167 | −31.344 | −3.823 | yes |
| O 29 | −0.20 | −125.226 | −121.456 | −3.770 | yes |
| O 30 | −0.20 | −125.246 | −121.456 | −3.790 | yes |
| O 31 | 0.15 | −125.221 | −121.473 | −3.748 | yes |
| O 32 | 0.15 | −125.199 | −121.473 | −3.726 | yes |
| B 7 | 0.39 | −35.095 | −31.288 | −3.807 | yes |
| B 8 | 0.39 | −35.031 | −31.288 | −3.744 | yes |
| O 33 | 0.62 | −125.276 | −121.489 | −3.787 | yes |
| O 34 | 0.62 | −125.199 | −121.489 | −3.709 | yes |
| Sn 53 | 1.17 | −86.604 | −82.991 | −3.613 | yes |
| Sn 54 | 1.17 | −86.638 | −82.991 | −3.646 | yes |
| O 35 | 1.69 | −125.285 | −121.371 | −3.914 | yes |
| O 36 | 1.69 | −124.983 | −121.371 | −3.612 | yes |
| Pb 62 | 2.02 | −61.960 | −58.103 | −3.857 | yes |
| Pb 63 | 2.02 | −61.792 | −58.103 | −3.689 | yes |
| O 38 | 2.64 | −124.752 | −121.425 | −3.327 |  |
| O 37 | 2.65 | −125.252 | −121.425 | −3.827 |  |
| Pb 64 | 3.07 | −62.065 | −58.316 | −3.749 |  |
| O 39 | 3.39 | −124.888 | −121.236 | −3.652 |  |
| Pb 65 | 3.43 | −62.474 | −58.316 | −4.158 |  |
| O 41 | 3.71 | −125.081 | −121.536 | −3.545 |  |
| B 9 | 3.74 | −34.983 | −31.374 | −3.609 |  |
| O 40 | 3.76 | −125.078 | −121.236 | −3.842 |  |
| B 10 | 3.80 | −34.763 | −31.374 | −3.389 |  |
| O 42 | 3.98 | −124.983 | −121.536 | −3.447 |  |
| O 43 | 4.62 | −125.419 | −121.254 | −4.165 |  |
| B 11 | 4.64 | −34.680 | −31.095 | −3.585 |  |
| O 45 | 4.73 | −124.771 | −121.561 | −3.210 |  |
| O 44 | 4.80 | −125.240 | −121.254 | −3.986 |  |
| B 12 | 4.83 | −34.888 | −31.095 | −3.793 |  |
| O 46 | 4.95 | −125.371 | −121.561 | −3.809 |  |
| Sn 55 | 5.60 | −86.953 | −83.028 | −3.925 |  |
| Sn 56 | 5.72 | −86.680 | −83.028 | −3.653 |  |
| O 47 | 5.80 | −124.289 | −121.305 | −2.984 |  |
| O 48 | 5.91 | −124.699 | −121.305 | −3.395 |  |
| Pb 66 | 6.41 | −61.881 | −57.959 | −3.922 |  |

The 24 inner atoms' mean shift is −3.808 eV, with a scatter of 0.095 about a slope that, if it went on, would drop 0.40 eV from the middle to a side.

No band edges are taken from this face, since its two sides differ, and its middle holds a field of about 0.06 V/Å, in a slab 13 Å thick. Its own highest filled level lies 4.58 and 5.21 eV under the vacuum below and above.

## The (110) face

The slab has 66 atoms in 2 repeats of the crystal, and as cut is 10.2 Å thick. No thicker one was run in DFT.

This is VASP's electrostatic energy of an electron, averaged over planes, on the slab's own zero. Each pair is a height above the slab's middle in Å and the energy in eV.

```
−11.79 2.608; −11.29 2.608; −10.79 2.608; −10.29 2.608; −9.79 2.608; −9.29 2.608; −8.79 2.608; −8.29 2.608; −7.79 2.608; −7.29 2.605; −6.79 2.594; −6.29 2.544; −5.79 2.328; −5.29 1.578; −4.79 −0.541; −4.29 −3.960; −3.79 −4.886; −3.29 −4.950; −2.79 −4.497; −2.29 −4.334; −1.79 −3.345; −1.29 −4.555; −0.79 −4.539; −0.29 −4.542; 0.21 −4.219; 0.71 −4.846; 1.21 −3.920; 1.71 −3.775; 2.21 −3.543; 2.71 −5.197; 3.21 −5.006; 3.71 −3.964; 4.21 −2.786; 4.71 −0.688; 5.21 1.809; 5.71 2.663; 6.21 2.873; 6.71 2.923; 7.21 2.935; 7.71 2.938; 8.21 2.939; 8.71 2.939; 9.21 2.939; 9.71 2.940; 10.21 2.940; 10.71 2.940; 11.21 2.940; 11.71 2.940
```

The vacuum level, read 1.5 Å from the cell's edge, is 2.608 eV below the slab and 2.940 above it. It changes by 0.000 eV over the next 0.7 Å inward.

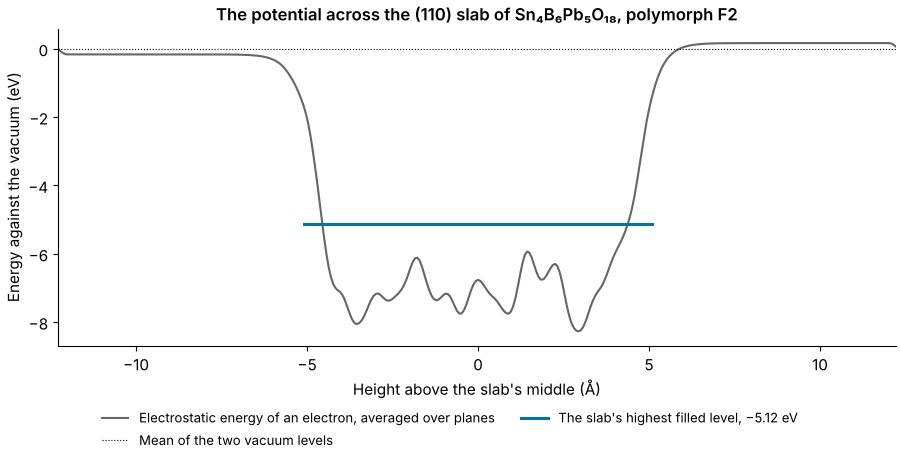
The potential across the (110) slab in r²SCAN+rVV10, with the slab's own highest filled level. The step at the cell's edge is the dipole correction.

VASP printed the potential at each atom's core, and the levels at the k-points of the slab's highest filled one and its lowest empty one:

```
 average (electrostatic) potential at core
       1 -35.6351       2 -35.4346       3 -35.6684       4 -35.2672       5 -35.7785
       6 -36.1618       7 -35.4261       8 -36.1516       9 -35.5253      10 -35.7161
      11 -35.4321      12 -35.7536      13-124.9785      14-125.3288      15-126.0322
      16-125.6702      17-125.2987      18-125.2117      19-126.1057      20-125.7315
      21-126.3047      22-125.8501      23-125.8724      24-126.5313      25-125.2099
      26-126.0421      27-125.9369      28-126.1224      29-126.4128      30-125.8212
      31-125.9573      32-125.7523      33-126.4833      34-126.2455      35-125.8507
      36-125.7528      37-126.2167      38-125.0852      39-125.5852      40-126.0944
      41-126.2303      42-126.7231      43-125.8441      44-125.4810      45-125.6280
      46-125.2841      47-125.2822      48-125.5656      49 -88.4059      50 -87.4056
      51 -87.3997      52 -87.1136      53 -87.6402      54 -86.9745      55 -87.6561
      56 -87.5504      57 -62.9275      58 -63.2620      59 -62.8760      60 -62.8458
      61 -62.5733      62 -62.5925      63 -63.0444      64 -63.3075      65 -63.1136
      66 -63.4292

 k-point     2 :       0.5000    0.0000    0.0000
  band No.  band energies     occupation 
    260      -2.9150      2.00000
    261      -2.6686      2.00000
    262      -2.3488      2.00000
    263      -0.6610      0.00000
    264       0.3183      0.00000
    265       0.5182      0.00000

 k-point     4 :       0.5000    0.5000    0.0000
  band No.  band energies     occupation 
    260      -2.7904      2.00000
    261      -2.6676      2.00000
    262      -2.3832      2.00000
    263      -0.6717      0.00000
    264       0.3661      0.00000
    265       0.5509      0.00000
```

The potential at each atom's core, in eV, is compared with that at the same site of the crystal. The atoms marked as inner give the shift between the two zeros, and the others show how far the face's influence reaches.

| Atom | Height (Å) | In the slab | In the crystal | Shift | Inner |
| --- | --- | --- | --- | --- | --- |
| Pb 57 | −4.64 | −62.928 | −58.316 | −4.611 |  |
| O 14 | −4.49 | −125.329 | −121.480 | −3.849 |  |
| O 15 | −4.41 | −126.032 | −121.396 | −4.636 |  |
| O 16 | −4.12 | −125.670 | −121.371 | −4.299 |  |
| B 1 | −3.94 | −35.635 | −31.291 | −4.344 |  |
| Sn 49 | −3.84 | −88.406 | −83.028 | −5.378 |  |
| Pb 58 | −3.83 | −63.262 | −58.082 | −5.180 |  |
| Pb 59 | −3.61 | −62.876 | −58.318 | −4.558 |  |
| B 2 | −3.54 | −35.435 | −31.288 | −4.147 |  |
| O 13 | −3.51 | −124.978 | −121.473 | −3.505 |  |
| O 17 | −3.48 | −125.299 | −121.254 | −4.044 |  |
| O 18 | −3.40 | −125.212 | −121.489 | −3.722 |  |
| O 19 | −2.91 | −126.106 | −121.439 | −4.666 |  |
| O 20 | −2.87 | −125.731 | −121.398 | −4.333 |  |
| O 21 | −2.53 | −126.305 | −121.475 | −4.829 |  |
| B 4 | −2.48 | −35.267 | −31.095 | −4.172 |  |
| B 3 | −2.45 | −35.668 | −31.344 | −4.324 |  |
| Pb 60 | −2.41 | −62.846 | −58.103 | −4.743 |  |
| Sn 50 | −2.33 | −87.406 | −82.970 | −4.436 |  |
| O 22 | −2.32 | −125.850 | −121.305 | −4.546 |  |
| O 23 | −2.25 | −125.872 | −121.319 | −4.554 |  |
| O 24 | −1.85 | −126.531 | −121.561 | −4.970 | yes |
| O 25 | −1.64 | −125.210 | −121.236 | −3.974 | yes |
| O 26 | −1.32 | −126.042 | −121.456 | −4.586 | yes |
| O 27 | −1.27 | −125.937 | −121.425 | −4.511 | yes |
| Sn 51 | −0.95 | −87.400 | −82.954 | −4.445 | yes |
| B 5 | −0.93 | −35.779 | −31.144 | −4.635 | yes |
| B 6 | −0.90 | −36.162 | −31.374 | −4.788 | yes |
| Sn 52 | −0.88 | −87.114 | −82.991 | −4.122 | yes |
| Pb 61 | −0.84 | −62.573 | −57.959 | −4.614 | yes |
| O 28 | −0.57 | −126.122 | −121.441 | −4.681 | yes |
| O 29 | −0.40 | −126.413 | −121.473 | −4.939 | yes |
| O 30 | −0.35 | −125.821 | −121.480 | −4.341 | yes |
| O 31 | −0.04 | −125.957 | −121.225 | −4.732 | yes |
| O 32 | 0.24 | −125.752 | −121.396 | −4.356 | yes |
| O 33 | 0.40 | −126.483 | −121.536 | −4.947 | yes |
| Pb 62 | 0.52 | −62.593 | −58.316 | −4.276 | yes |
| B 7 | 0.59 | −35.426 | −31.291 | −4.135 | yes |
| Pb 63 | 0.65 | −63.044 | −58.082 | −4.962 | yes |
| B 8 | 0.75 | −36.152 | −31.288 | −4.864 | yes |
| Sn 53 | 0.84 | −87.640 | −83.028 | −4.612 | yes |
| O 34 | 0.85 | −126.246 | −121.371 | −4.875 | yes |
| O 35 | 0.97 | −125.851 | −121.254 | −4.596 | yes |
| O 36 | 1.12 | −125.753 | −121.489 | −4.263 | yes |
| O 37 | 1.74 | −126.217 | −121.439 | −4.777 | yes |
| O 38 | 1.84 | −125.085 | −121.398 | −3.687 | yes |
| O 39 | 1.95 | −125.585 | −121.475 | −4.110 | yes |
| B 10 | 2.12 | −35.716 | −31.095 | −4.621 |  |
| Pb 65 | 2.14 | −63.114 | −58.103 | −5.011 |  |
| Pb 64 | 2.15 | −63.307 | −58.318 | −4.990 |  |
| B 9 | 2.18 | −35.525 | −31.344 | −4.181 |  |
| O 40 | 2.47 | −126.094 | −121.305 | −4.790 |  |
| O 41 | 2.72 | −126.230 | −121.319 | −4.912 |  |
| O 42 | 2.88 | −126.723 | −121.561 | −5.162 |  |
| O 45 | 2.89 | −125.628 | −121.425 | −4.203 |  |
| O 43 | 2.97 | −125.844 | −121.236 | −4.608 |  |
| Sn 55 | 3.31 | −87.656 | −82.954 | −4.702 |  |
| Sn 54 | 3.32 | −86.975 | −82.970 | −4.005 |  |
| O 44 | 3.41 | −125.481 | −121.456 | −4.025 |  |
| B 12 | 3.44 | −35.754 | −31.374 | −4.380 |  |
| B 11 | 3.70 | −35.432 | −31.144 | −4.288 |  |
| O 47 | 3.81 | −125.282 | −121.225 | −4.057 |  |
| Pb 66 | 4.14 | −63.429 | −57.959 | −5.470 |  |
| O 46 | 4.34 | −125.284 | −121.441 | −3.843 |  |
| Sn 56 | 4.47 | −87.550 | −82.991 | −4.559 |  |
| O 48 | 4.49 | −125.566 | −121.536 | −4.029 |  |

The 26 inner atoms' mean shift is −4.531 eV, with a scatter of 0.329 about a slope that, if it went on, would drop 0.28 eV from the middle to a side.

No band edges are taken from this face, since the inner cores' shifts scatter by 0.33 eV, so its middle isn't like the crystal. Its own highest filled level lies 4.96 and 5.29 eV under the vacuum below and above.

## Other orderings of this polymorph

### F2-13

It stands for 26% of the weight at 300 K. For its crystal VASP printed:

```
 average (electrostatic) potential at core
       1 -31.1362       2 -31.0551       3 -31.1414       4 -31.1847       5 -31.2230
       6 -31.2439       7-121.0593       8-121.2819       9-121.3090      10-121.2749
      11-121.3172      12-121.3050      13-121.3487      14-121.2077      15-121.2895
      16-121.3348      17-121.2797      18-121.1600      19-121.4282      20-121.5138
      21-121.3715      22-121.4310      23-121.3571      24-121.3630      25 -82.8248
      26 -82.8380      27 -82.9217      28 -82.9144      29 -58.2781      30 -58.0171
      31 -58.2911      32 -57.9480      33 -57.9370

 k-point     4 :       0.0000    0.3333    0.0000
  band No.  band energies     occupation 
    129       1.4978      2.00000
    130       1.9036      2.00000
    131       2.5277      2.00000
    132       5.4528      0.00000
    133       5.6982      0.00000
    134       5.8908      0.00000

 k-point    11 :       0.4000    0.0000    0.5000
  band No.  band energies     occupation 
    129       1.3445      2.00000
    130       1.5668      2.00000
    131       1.7544      2.00000
    132       4.6011      0.00000
    133       5.2410      0.00000
    134       5.5386      0.00000
```

With the k-points of its band structure as well, its valence top is 2.528 eV, and its gap is 2.074 eV.

#### The (010) face of F2-13

The slab has 66 atoms in 2 repeats of the crystal, and as cut is 13.6 Å thick. No thicker one was run in DFT.

This is VASP's electrostatic energy of an electron, averaged over planes, on the slab's own zero. Each pair is a height above the slab's middle in Å and the energy in eV.

```
−13.53 4.035; −13.03 4.035; −12.53 4.036; −12.03 4.038; −11.53 4.039; −11.03 4.041; −10.53 4.043; −10.03 4.043; −9.53 4.032; −9.03 3.982; −8.53 3.785; −8.03 3.066; −7.53 0.769; −7.03 −2.554; −6.53 −3.348; −6.03 −5.255; −5.53 −10.161; −5.03 −2.389; −4.53 −0.465; −4.03 −1.733; −3.53 −1.113; −3.03 −0.936; −2.53 −8.127; −2.03 −7.602; −1.53 −3.289; −1.03 −3.293; −0.53 −0.719; −0.03 1.345; 0.47 −0.354; 0.97 −3.077; 1.47 −3.213; 1.97 −7.025; 2.47 −9.095; 2.97 −1.016; 3.47 −0.900; 3.97 −1.763; 4.47 −0.679; 4.97 −1.821; 5.47 −9.563; 5.97 −5.999; 6.47 −3.303; 6.97 −2.875; 7.47 0.405; 7.97 2.946; 8.47 3.759; 8.97 3.986; 9.47 4.045; 9.97 4.059; 10.47 4.061; 10.97 4.061; 11.47 4.059; 11.97 4.058; 12.47 4.057; 12.97 4.056; 13.47 4.055
```

The vacuum level, read 1.5 Å from the cell's edge, is 4.036 eV below the slab and 4.057 above it. It changes by 0.002 eV over the next 0.7 Å inward.

VASP printed the potential at each atom's core, and the levels at the k-points of the slab's highest filled one and its lowest empty one:

```
 average (electrostatic) potential at core
       1 -34.3541       2 -34.2846       3 -34.2975       4 -34.3524       5 -34.4087
       6 -34.2137       7 -34.3676       8 -34.2978       9 -34.2894      10 -34.3341
      11 -34.3612      12 -34.2029      13-124.2392      14-124.5044      15-124.4449
      16-124.4522      17-124.4785      18-124.5265      19-124.4905      20-124.5613
      21-124.4409      22-124.3625      23-124.5416      24-124.6824      25-124.4530
      26-124.4696      27-124.4216      28-124.5292      29-124.4814      30-124.3274
      31-124.2379      32-124.4931      33-124.4327      34-124.4595      35-124.4781
      36-124.5780      37-124.5273      38-124.5781      39-124.4282      40-124.4038
      41-124.4980      42-124.6086      43-124.4168      44-124.4370      45-124.4485
      46-124.4656      47-124.4519      48-124.2985      49 -85.9780      50 -85.9818
      51 -86.0893      52 -85.9815      53 -85.9893      54 -86.0700      55 -85.9986
      56 -85.9504      57 -61.4626      58 -61.0903      59 -61.1993      60 -61.1286
      61 -61.4571      62 -61.4410      63 -61.0711      64 -61.1860      65 -61.1321
      66 -61.4644

 k-point     1 :       0.0000    0.0000    0.0000
  band No.  band energies     occupation 
    260      -1.5992      2.00000
    261      -1.2855      2.00000
    262      -0.7102      2.00000
    263       2.2837      0.00000
    264       2.4624      0.00000
    265       2.5531      0.00000

 k-point     5 :       0.2500    0.5000    0.0000
  band No.  band energies     occupation 
    260      -1.5727      2.00000
    261      -1.3392      2.00000
    262      -1.0293      2.00000
    263       1.4728      0.00000
    264       2.3207      0.00000
    265       2.4799      0.00000
```

The potential at each atom's core, in eV, is compared with that at the same site of the crystal. The atoms marked as inner give the shift between the two zeros, and the others show how far the face's influence reaches.

| Atom | Height (Å) | In the slab | In the crystal | Shift | Inner |
| --- | --- | --- | --- | --- | --- |
| Sn 49 | −6.85 | −85.978 | −82.838 | −3.140 |  |
| Pb 57 | −6.77 | −61.463 | −58.278 | −3.184 |  |
| Sn 50 | −6.60 | −85.982 | −82.914 | −3.067 |  |
| O 13 | −5.78 | −124.239 | −121.059 | −3.180 |  |
| O 15 | −5.72 | −124.445 | −121.290 | −3.155 |  |
| O 14 | −5.66 | −124.504 | −121.349 | −3.156 |  |
| B 1 | −5.66 | −34.354 | −31.223 | −3.131 |  |
| O 17 | −5.61 | −124.478 | −121.335 | −3.144 |  |
| O 16 | −5.57 | −124.452 | −121.309 | −3.143 |  |
| O 18 | −5.53 | −124.526 | −121.428 | −3.098 |  |
| B 2 | −5.52 | −34.285 | −31.136 | −3.148 |  |
| B 3 | −5.51 | −34.297 | −31.141 | −3.156 |  |
| O 19 | −5.44 | −124.490 | −121.371 | −3.119 |  |
| O 21 | −5.30 | −124.441 | −121.275 | −3.166 |  |
| O 20 | −5.30 | −124.561 | −121.431 | −3.130 |  |
| Pb 58 | −3.94 | −61.090 | −57.937 | −3.153 |  |
| Pb 59 | −3.94 | −61.199 | −58.017 | −3.182 |  |
| Pb 60 | −3.92 | −61.129 | −57.948 | −3.181 |  |
| O 22 | −2.70 | −124.362 | −121.208 | −3.155 | yes |
| O 23 | −2.56 | −124.542 | −121.363 | −3.179 | yes |
| O 24 | −2.49 | −124.682 | −121.514 | −3.169 | yes |
| B 4 | −2.48 | −34.352 | −31.185 | −3.168 | yes |
| O 25 | −2.42 | −124.453 | −121.280 | −3.173 | yes |
| O 26 | −2.34 | −124.470 | −121.305 | −3.165 | yes |
| B 5 | −2.28 | −34.409 | −31.244 | −3.165 | yes |
| O 27 | −2.26 | −124.422 | −121.282 | −3.140 | yes |
| B 6 | −2.24 | −34.214 | −31.055 | −3.159 | yes |
| O 28 | −2.22 | −124.529 | −121.357 | −3.172 | yes |
| O 29 | −2.13 | −124.481 | −121.317 | −3.164 | yes |
| O 30 | −2.03 | −124.327 | −121.160 | −3.167 | yes |
| Sn 51 | −1.26 | −86.089 | −82.922 | −3.168 | yes |
| Pb 61 | −1.17 | −61.457 | −58.291 | −3.166 | yes |
| Sn 52 | −1.03 | −85.981 | −82.825 | −3.157 | yes |
| Sn 53 | 1.03 | −85.989 | −82.838 | −3.151 | yes |
| Pb 62 | 1.09 | −61.441 | −58.278 | −3.163 | yes |
| Sn 54 | 1.28 | −86.070 | −82.914 | −3.156 | yes |
| O 31 | 2.03 | −124.238 | −121.059 | −3.179 | yes |
| O 32 | 2.18 | −124.493 | −121.349 | −3.144 | yes |
| O 33 | 2.23 | −124.433 | −121.290 | −3.143 | yes |
| B 7 | 2.26 | −34.368 | −31.223 | −3.145 | yes |
| O 34 | 2.28 | −124.460 | −121.309 | −3.151 | yes |
| O 35 | 2.31 | −124.478 | −121.335 | −3.143 | yes |
| B 8 | 2.34 | −34.298 | −31.136 | −3.162 | yes |
| B 9 | 2.36 | −34.289 | −31.141 | −3.148 | yes |
| O 36 | 2.36 | −124.578 | −121.428 | −3.150 | yes |
| O 37 | 2.43 | −124.527 | −121.371 | −3.156 | yes |
| O 38 | 2.59 | −124.578 | −121.431 | −3.147 | yes |
| O 39 | 2.60 | −124.428 | −121.275 | −3.153 | yes |
| Pb 63 | 3.90 | −61.071 | −57.937 | −3.134 |  |
| Pb 64 | 3.93 | −61.186 | −58.017 | −3.169 |  |
| Pb 65 | 3.95 | −61.132 | −57.948 | −3.184 |  |
| O 40 | 5.18 | −124.404 | −121.208 | −3.196 |  |
| O 41 | 5.32 | −124.498 | −121.363 | −3.135 |  |
| B 10 | 5.38 | −34.334 | −31.185 | −3.149 |  |
| O 42 | 5.45 | −124.609 | −121.514 | −3.095 |  |
| O 43 | 5.49 | −124.417 | −121.280 | −3.137 |  |
| O 44 | 5.58 | −124.437 | −121.305 | −3.132 |  |
| O 46 | 5.60 | −124.466 | −121.357 | −3.108 |  |
| O 45 | 5.61 | −124.448 | −121.282 | −3.167 |  |
| B 12 | 5.62 | −34.203 | −31.055 | −3.148 |  |
| B 11 | 5.64 | −34.361 | −31.244 | −3.117 |  |
| O 47 | 5.76 | −124.452 | −121.317 | −3.135 |  |
| O 48 | 5.78 | −124.299 | −121.160 | −3.139 |  |
| Sn 55 | 6.64 | −85.999 | −82.922 | −3.077 |  |
| Pb 66 | 6.70 | −61.464 | −58.291 | −3.173 |  |
| Sn 56 | 6.84 | −85.950 | −82.825 | −3.126 |  |

The 30 inner atoms' mean shift is −3.158 eV, with a scatter of 0.009 about a slope that, if it went on, would drop 0.02 eV from the middle to a side.

So the crystal's valence top lies at 2.528 + (−3.158) = −0.630 eV on the slab's zero. The ionisation energy is 4.046 − (−0.630) = 4.676 eV, as the mean of 4.67 below and 4.69 above. The electron affinity is that less the gap, 4.676 − 2.074 = 2.603 eV.

At each point of the relaxation the driver returned the mean vacuum level and the held cores' mean potential, in eV.

| Point | Vacuum | Cores | Difference |
| --- | --- | --- | --- |
| 1 | 4.012 | −97.085 | 101.097 |
| 2 | 4.046 | −97.115 | 101.161 |

For both energies the error in eV is 0.009 for the inner cores' scatter, 0.019 for the field inside and 0.064 for the last step of the relaxation, which combine as √(0.009² + 0.019² + 0.064²) = 0.067. The slab's highest filled level lies 0.08 eV below the crystal's valence top. Within the atoms' spheres it is 41% O p, 28% Sn s and 14% Sn p, with 6% on the 45% of the atoms that lie within 2.5 Å of the outermost. The slab's lowest empty level lies 0.03 eV above the crystal's conduction bottom. Within the atoms' spheres it is 30% Sn p, 23% O p and 23% Pb p, with 4% on the 45% of the atoms that lie within 2.5 Å of the outermost.

These are the states per eV and atom near the edges, by slices of height in Å. Energies are in eV from the crystal's valence top.

| Energy | −6.8 to −4.9 | −4.9 to −2.9 | −2.9 to −1.0 | −1.0 to 1.0 | 1.0 to 2.9 | 2.9 to 4.9 | 4.9 to 6.8 |
| --- | --- | --- | --- | --- | --- | --- | --- |
| −2.48 | 0.608 | 0.459 | 0.547 | 0.161 | 0.607 | 0.462 | 0.567 |
| −2.28 | 0.461 | 0.414 | 0.546 | 0.242 | 0.506 | 0.408 | 0.475 |
| −2.08 | 0.458 | 0.427 | 0.554 | 0.263 | 0.485 | 0.394 | 0.456 |
| −1.88 | 0.506 | 0.410 | 0.460 | 0.240 | 0.548 | 0.438 | 0.494 |
| −1.68 | 0.288 | 0.303 | 0.344 | 0.288 | 0.328 | 0.310 | 0.337 |
| −1.48 | 0.257 | 0.343 | 0.285 | 0.279 | 0.289 | 0.341 | 0.244 |
| −1.28 | 0.280 | 0.371 | 0.277 | 0.244 | 0.234 | 0.306 | 0.246 |
| −1.08 | 0.405 | 0.339 | 0.222 | 0.255 | 0.250 | 0.397 | 0.462 |
| −0.88 | 0.274 | 0.213 | 0.134 | 0.167 | 0.152 | 0.230 | 0.265 |
| −0.68 | 0.030 | 0.057 | 0.088 | 0.179 | 0.086 | 0.053 | 0.021 |
| −0.48 | 0.007 | 0.030 | 0.067 | 0.168 | 0.067 | 0.030 | 0.007 |
| −0.28 | 0.004 | 0.020 | 0.052 | 0.140 | 0.053 | 0.021 | 0.004 |
| −0.08 | 0.003 | 0.014 | 0.038 | 0.113 | 0.038 | 0.014 | 0.003 |
| 0.12 | 0.000 | 0.001 | 0.004 | 0.013 | 0.004 | 0.002 | 0.000 |
| 0.32 | 0.000 | 0.000 | 0.000 | 0.000 | 0.000 | 0.000 | 0.000 |
| 0.52 | 0.000 | 0.000 | 0.000 | 0.000 | 0.000 | 0.000 | 0.000 |
| 0.72 | 0.000 | 0.000 | 0.000 | 0.000 | 0.000 | 0.000 | 0.000 |
| 0.92 | 0.000 | 0.000 | 0.000 | 0.000 | 0.000 | 0.000 | 0.000 |
| 1.12 | 0.000 | 0.000 | 0.000 | 0.000 | 0.000 | 0.000 | 0.000 |
| 1.32 | 0.000 | 0.000 | 0.000 | 0.000 | 0.000 | 0.000 | 0.000 |
| 1.52 | 0.000 | 0.000 | 0.000 | 0.000 | 0.000 | 0.000 | 0.000 |
| 1.72 | 0.000 | 0.000 | 0.000 | 0.000 | 0.000 | 0.000 | 0.000 |
| 1.92 | 0.000 | 0.001 | 0.004 | 0.015 | 0.004 | 0.001 | 0.000 |
| 2.12 | 0.002 | 0.012 | 0.034 | 0.127 | 0.034 | 0.012 | 0.002 |
| 2.32 | 0.002 | 0.016 | 0.045 | 0.165 | 0.044 | 0.016 | 0.002 |
| 2.52 | 0.002 | 0.016 | 0.042 | 0.150 | 0.039 | 0.016 | 0.002 |
| 2.72 | 0.009 | 0.014 | 0.023 | 0.079 | 0.022 | 0.014 | 0.009 |
| 2.92 | 0.055 | 0.055 | 0.067 | 0.230 | 0.068 | 0.054 | 0.052 |
| 3.12 | 0.132 | 0.101 | 0.115 | 0.387 | 0.110 | 0.106 | 0.147 |
| 3.32 | 0.162 | 0.118 | 0.135 | 0.471 | 0.133 | 0.120 | 0.174 |
| 3.52 | 0.109 | 0.088 | 0.126 | 0.449 | 0.120 | 0.070 | 0.085 |
| 3.72 | 0.146 | 0.123 | 0.140 | 0.494 | 0.140 | 0.117 | 0.121 |
| 3.92 | 0.160 | 0.152 | 0.126 | 0.438 | 0.128 | 0.172 | 0.195 |
| 4.12 | 0.172 | 0.177 | 0.094 | 0.279 | 0.092 | 0.191 | 0.225 |
| 4.32 | 0.197 | 0.240 | 0.120 | 0.332 | 0.111 | 0.215 | 0.154 |
| 4.52 | 0.258 | 0.350 | 0.126 | 0.302 | 0.123 | 0.328 | 0.219 |

## Limits

The faces are clean and in vacuum. Water, adsorbates or another termination add dipoles, which would move these levels. Spin–orbit coupling is left out, and would move an edge that lies on a heavy element. (010) gives no band edges, since its two sides differ, and its middle holds a field of about 0.2 V/Å, in a slab 14 Å thick. (001) gives no band edges, since its two sides differ, and its middle holds a field of about 0.06 V/Å, in a slab 13 Å thick. (110) gives no band edges, since the inner cores' shifts scatter by 0.33 eV, so its middle isn't like the crystal.
